# The electronic properties of each polymorph of KTlV6Ag2Au2O18

The nominal charges in KTlV6Ag2Au2O18 are K +1, Tl +1, V +5, Ag +1, Au +1 and O -2. A search with a learned interatomic potential found its low states, of which a few were chosen to stand for the rest. The states were relaxed in DFT (VASP 6.6.1, r²SCAN+rVV10, PAW, a cutoff of 600 eV, no spin-orbit coupling and no U), keeping their symmetry. They were picked by the potential's energies, as the lowest states of the close polymorphs and of some unlike ones, with samples of the orderings, so some low states are left out. The relaxations used a coarser k-mesh than the final energies and bands. A structure is given by its space group, its conventional cell in Å and degrees, and one atom of each site, with its Wyckoff position and fractional coordinates. Wave vectors and meshes refer to the primitive cell that was calculated, which isn't always the one printed. An atom's neighbours are those within 1.2 times the distance of its nearest, with each distance scaled by the two atoms' covalent radii, and any within the sum of those radii.

The states, with their space group (at a looser tolerance than in the listed structures), their energy in meV per atom above the lowest in DFT and in the learned potential, their volume in Å³/atom, and their r²SCAN+rVV10 gap in eV:
F1-3 (an ordering of polymorph F1), P1: 0.0, +1.0, 13.46, 1.64 (2.84 in the hybrid)
F1-2 (one ordering of polymorph F1), P1: +0.3, 0.0, 13.46, 1.60 (2.81 in the hybrid)
F1-1 (one ordering of polymorph F1), P1: +0.3, 0.0, 13.46, 1.60 (2.82 in the hybrid)
F3-1 (an ordered state), P1: +0.8, +0.7, 13.45, 1.56 (2.76 in the hybrid)
F2-1 (one ordering of polymorph F2), P1: +1.9, +2.8, 13.49, 1.65 (2.81 in the hybrid)
F3-2 (an ordering of polymorph F3), P1: +2.6, +3.5, 13.30, 1.83 (2.98 in the hybrid)
F2-2 (an ordering of polymorph F2), P1: +3.1, +3.2, 13.50, 1.57 (2.74 in the hybrid)
F3-9 (an ordering of polymorph F3), P1: +4.9, +5.1, 13.46, 1.55 (2.73 in the hybrid)
F1-12 (an ordered state, assigned to no polymorph), P1: +5.2, +5.3, 13.45, 1.61 (2.79 in the hybrid)
S44 (an ordered state), P1: +5.2, +6.2, 13.50, 1.70 (2.84 in the hybrid)
F3-4 (an ordered state of polymorph F3-1), P1: +5.4, +4.0, 13.54, 1.56 (2.76 in the hybrid)
S123 (an ordered state), P1: +5.5, +8.9, 13.32, 1.27 (2.45 in the hybrid)
F1-11 (an ordering of polymorph F1), P1: +5.7, +4.3, 13.56, 1.61 (2.83 in the hybrid)
F3-13 (an ordered state, assigned to no polymorph), P1: +5.7, +6.4, 13.52, 1.78 (2.96 in the hybrid)
S125 (an ordered state), P1: +6.2, +9.0, 13.55, 1.40 (2.48 in the hybrid)
S112 (an ordered state), P1: +6.2, +8.5, 13.32, 1.29 (2.46 in the hybrid)
S185 (an ordered state), P1: +6.4, +10.0, 13.17, 1.46 (2.65 in the hybrid)
F2-7 (an ordering of polymorph F2), P1: +6.8, +7.8, 13.57, 1.70 (2.87 in the hybrid)
F3-51 (an ordering of polymorph F3), P1: +7.5, +8.6, 13.51, 1.73 (2.87 in the hybrid)
S232 (an ordered state of polymorph S185), P1: +7.6, +10.8, 13.26, 1.44 (2.62 in the hybrid)
S103 (an ordered state), P1: +9.3, +8.3, 13.79, 1.17 (2.35 in the hybrid)
F3-123 (an ordering of polymorph F3), P1: +11.9, +11.8, 13.28, 1.51 (2.68 in the hybrid)
S687 (an ordered state), P1: +26.4, +16.1, 15.33, 1.84 (3.04 in the hybrid)
S808 (an ordered state of polymorph S876), P1: +31.0, +18.4, 14.84, 1.79 (3.05 in the hybrid)
S876 (an ordered state), P-1: +32.3, +19.6, 15.17, 1.91 (3.20 in the hybrid)
S1029 (an ordered state of polymorph S1018), P1: +32.9, +21.9, 15.01, 1.69 (2.94 in the hybrid)
S1496 (an ordered state), P1: +37.8, +25.8, 15.06, 1.61 (2.80 in the hybrid)
F4-1 (an ordered state), P1: +52.2, +48.4, 14.81, 1.26 (2.35 in the hybrid)
F4-33 (an ordered state, assigned to no polymorph), P1: +53.6, +48.6, 14.33, 1.32 (2.38 in the hybrid)
F1-SQS (a special quasirandom structure of polymorph F1), P1: +57.5, +51.3, 13.92, 1.18 (2.36 in the hybrid)
The hybrid's share of exact exchange is 1/ε∞. For F3-1, F2-1, F2-2, S44, F3-13, S185, S232, S687, S1029, S1496, F4-1, F4-33, F1-12, F3-4, F2-7, S808, S876, S103, S112, S123, S125, F1-11, F3-2, F3-51, F3-9 and F3-123 it was taken from another low structure's ε∞. Any other ordering takes its framework's.

The polymorphs in DFT, with the static energy of the lowest state calculated for each, in meV per atom above the lowest of all and then against the competing mixture:
F1: 0.0, +26.4
F3-1: +0.8, +27.2
F2: +1.9, +28.3
F3: +2.6, +29.0
S44: +5.2, +31.6
S123: +5.5, +31.9
S125: +6.2, +32.6
S112: +6.2, +32.6
S185: +6.4, +32.8
S103: +9.3, +35.8
S687: +26.4, +52.8
S876: +31.0, +57.4
S1018: +32.9, +59.3
S1496: +37.8, +64.2
F4-1: +52.2, +78.6
In static DFT KTlV6Ag2Au2O18 lies 26.4 meV/atom above KV3O8, Tl2O3, Au, VAgO3 and V4Ag2O11, which are DFT's lowest mixture of the solids that the potential put in a mixture at any temperature. With the potential's free energies shifted by DFT, the lowest polymorph with DFT and its free energy above the products in meV per atom are F1 at +26.1 at 100 K, F1 at +28.9 at 300 K, F1 at +35.0 at 450 K, F1 at +41.2 at 600 K and S185 at +52.4 at 900 K. On that basis, at 100 K KTlV6Ag2Au2O18 is unstable, and would split into Au, KV3O8, Tl2O3, V4Ag2O11 and VAgO3; at 300 K it is unstable, and would split into Au, KV3O8, TlV2AgO6, VAgO3 and O2 gas; at 450, 600 and 900 K it is unstable, and would split into Au, KV2AgO6, KV3O8, TlV2AgO6, V4Ag2O11 and O2 gas.

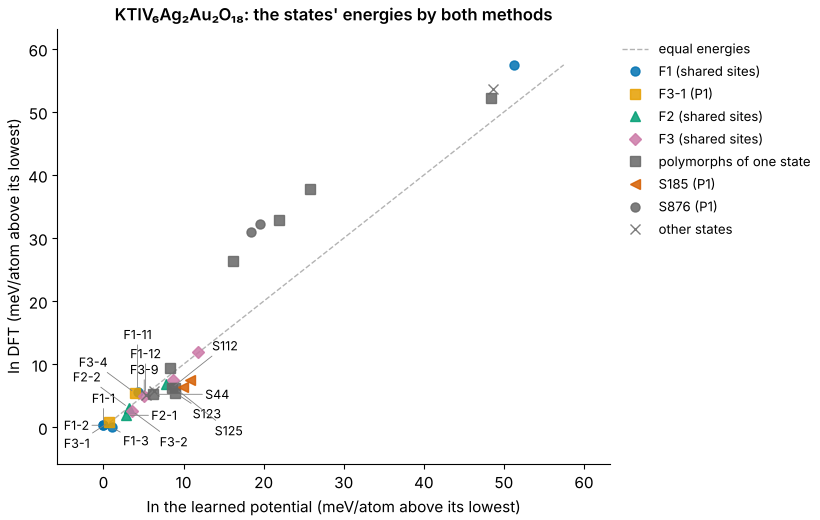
The static energies of the 30 states relaxed in r²SCAN+rVV10 against the learned potential's, by polymorph. DFT puts F1-3 lowest, and the potential's lowest of these, F1-2, 0.3 meV/atom above it. After a common shift the two differ by 4.9 meV/atom, as a root mean square.

## Each polymorph's properties

Each polymorph has its own properties, averaged over its own orderings and no others. An ordering's share is the potential's, for all the orderings that it stands for, times the Boltzmann factor of what DFT changes in the energy of its cell. Where one ordering's DFT energy is rough, its polymorph keeps the potential's shares, and DFT moves no weight. An error of 1 meV per atom in a large cell is several kT, so DFT's shares can fall on one ordering by chance, and the average under the potential's own shares follows in brackets. The spread is that over the orderings. The polymorphs' properties are for static structures, with no thermal expansion and no shift of the gap by vibrations.

Polymorph F1 at 100 K: F1-3 91%, F1-1 9.3%. That is 1.2 effective orderings, and DFT moved 91% of the weight.
volume: 13.46 Å³/atom, spread 0.00 (13.46)
r²SCAN+rVV10 gap: 1.639 eV, spread 0.012 (1.602)
r²SCAN+rVV10 direct gap: 1.660 eV, spread 0.015 (1.614)
gap in the hybrid: 2.839 eV, spread 0.008 (2.815)
mean inverse hole mass: 0.18 per electron mass, spread 0.00 (0.17)
mean inverse electron mass: 0.27 per electron mass, spread 0.02 (0.21)
framework's ε∞: 5.85

Polymorph F1 at 200 K: F1-3 76%, F1-1 24%. That is 1.6 effective orderings, and DFT moved 73% of the weight.
volume: 13.46 Å³/atom, spread 0.00 (13.46)
r²SCAN+rVV10 gap: 1.633 eV, spread 0.018 (1.604)
r²SCAN+rVV10 direct gap: 1.652 eV, spread 0.022 (1.615)
gap in the hybrid: 2.835 eV, spread 0.011 (2.816)
mean inverse hole mass: 0.18 per electron mass, spread 0.00 (0.17)
mean inverse electron mass: 0.26 per electron mass, spread 0.03 (0.21)
framework's ε∞: 5.85

Polymorph F1 at 300 K: F1-3 68%, F1-1 32%. That is 1.8 effective orderings, and DFT moved 59% of the weight.
volume: 13.46 Å³/atom, spread 0.00 (13.46)
r²SCAN+rVV10 gap: 1.630 eV, spread 0.019 (1.606)
r²SCAN+rVV10 direct gap: 1.648 eV, spread 0.024 (1.618)
gap in the hybrid: 2.833 eV, spread 0.012 (2.817)
mean inverse hole mass: 0.18 per electron mass, spread 0.00 (0.17)
mean inverse electron mass: 0.26 per electron mass, spread 0.04 (0.21)
framework's ε∞: 5.85

Polymorph F1 at 450 K: F1-3 62%, F1-1 38%. That is 1.9 effective orderings, and DFT moved 45% of the weight.
volume: 13.46 Å³/atom, spread 0.00 (13.46)
r²SCAN+rVV10 gap: 1.628 eV, spread 0.020 (1.609)
r²SCAN+rVV10 direct gap: 1.645 eV, spread 0.025 (1.622)
gap in the hybrid: 2.832 eV, spread 0.013 (2.820)
mean inverse hole mass: 0.18 per electron mass, spread 0.00 (0.17)
mean inverse electron mass: 0.25 per electron mass, spread 0.04 (0.22)
framework's ε∞: 5.85

Polymorph F1 at 600 K: F1-3 59%, F1-1 40%. That is 2.0 effective orderings, and DFT moved 36% of the weight.
volume: 13.46 Å³/atom, spread 0.01 (13.46)
r²SCAN+rVV10 gap: 1.627 eV, spread 0.020 (1.612)
r²SCAN+rVV10 direct gap: 1.644 eV, spread 0.025 (1.625)
gap in the hybrid: 2.831 eV, spread 0.013 (2.822)
mean inverse hole mass: 0.18 per electron mass, spread 0.00 (0.17)
mean inverse electron mass: 0.25 per electron mass, spread 0.04 (0.22)
framework's ε∞: 5.85

Polymorph F1 at 750 K: F1-3 56%, F1-1 41%, F1-11 2.3%. That is 2.0 effective orderings, and DFT moved 31% of the weight.
volume: 13.46 Å³/atom, spread 0.02 (13.47)
r²SCAN+rVV10 gap: 1.626 eV, spread 0.020 (1.613)
r²SCAN+rVV10 direct gap: 1.642 eV, spread 0.025 (1.627)
gap in the hybrid: 2.831 eV, spread 0.013 (2.824)
mean inverse hole mass: 0.18 per electron mass, spread 0.00 (0.17)
mean inverse electron mass: 0.25 per electron mass, spread 0.04 (0.22)
framework's ε∞: 5.85

Polymorph F1 at 900 K: F1-3 53%, F1-1 41%, F1-11 5.5%. That is 2.2 effective orderings, and DFT moved 27% of the weight.
volume: 13.47 Å³/atom, spread 0.02 (13.48)
r²SCAN+rVV10 gap: 1.625 eV, spread 0.020 (1.614)
r²SCAN+rVV10 direct gap: 1.641 eV, spread 0.025 (1.628)
gap in the hybrid: 2.830 eV, spread 0.013 (2.825)
mean inverse hole mass: 0.17 per electron mass, spread 0.00 (0.17)
mean inverse electron mass: 0.25 per electron mass, spread 0.04 (0.22)
framework's ε∞: 5.85, over 94% of the weight

Polymorph F1 at 1050 K: F1-3 50%, F1-1 40%, F1-11 10%. That is 2.4 effective orderings, and DFT moved 25% of the weight.
volume: 13.47 Å³/atom, spread 0.03 (13.48)
r²SCAN+rVV10 gap: 1.623 eV, spread 0.020 (1.615)
r²SCAN+rVV10 direct gap: 1.640 eV, spread 0.025 (1.628)
gap in the hybrid: 2.830 eV, spread 0.013 (2.826)
mean inverse hole mass: 0.17 per electron mass, spread 0.00 (0.17)
mean inverse electron mass: 0.24 per electron mass, spread 0.04 (0.22)
framework's ε∞: 5.85, over 90% of the weight

Polymorph F1 at 1200 K: F1-3 46%, F1-1 38%, F1-11 16%. That is 2.6 effective orderings, and DFT moved 22% of the weight.
volume: 13.48 Å³/atom, spread 0.04 (13.49)
r²SCAN+rVV10 gap: 1.622 eV, spread 0.019 (1.615)
r²SCAN+rVV10 direct gap: 1.638 eV, spread 0.024 (1.628)
gap in the hybrid: 2.830 eV, spread 0.012 (2.828)
mean inverse hole mass: 0.17 per electron mass, spread 0.00 (0.17)
mean inverse electron mass: 0.24 per electron mass, spread 0.04 (0.22)
framework's ε∞: 5.85, over 84% of the weight

Polymorph F1 at 1500 K: F1-3 37%, F1-1 32%, F1-11 31%. That is 3.0 effective orderings, and DFT moved 19% of the weight.
volume: 13.49 Å³/atom, spread 0.05 (13.51)
r²SCAN+rVV10 gap: 1.620 eV, spread 0.018 (1.614)
r²SCAN+rVV10 direct gap: 1.635 eV, spread 0.023 (1.627)
gap in the hybrid: 2.831 eV, spread 0.011 (2.829)
mean inverse hole mass: 0.17 per electron mass, spread 0.00 (0.17)
mean inverse electron mass: 0.23 per electron mass, spread 0.04 (0.22)
framework's ε∞: 5.85, over 69% of the weight

Polymorph F1 at 1800 K: F1-11 48%, F1-3 27%, F1-1 24%. That is 2.7 effective orderings, and DFT moved 16% of the weight.
volume: 13.51 Å³/atom, spread 0.05 (13.52)
r²SCAN+rVV10 gap: 1.617 eV, spread 0.016 (1.613)
r²SCAN+rVV10 direct gap: 1.631 eV, spread 0.021 (1.626)
gap in the hybrid: 2.831 eV, spread 0.010 (2.830)
mean inverse hole mass: 0.17 per electron mass, spread 0.00 (0.17)
mean inverse electron mass: 0.22 per electron mass, spread 0.04 (0.21)
framework's ε∞: 5.85, over 52% of the weight

Polymorph F3-1, which is taken as one ordered structure:
volume: 13.45 Å³/atom
r²SCAN+rVV10 gap: 1.564 eV
r²SCAN+rVV10 direct gap: 1.564 eV
gap in the hybrid: 2.759 eV
mean inverse hole mass: 0.13 per electron mass
mean inverse electron mass: 0.09 per electron mass

Polymorph F2 at 100 K: F2-1 100%. That is 1.0 effective orderings, and DFT moved 7.9% of the weight.
volume: 13.49 Å³/atom, spread 0.00 (13.49)
r²SCAN+rVV10 gap: 1.648 eV, spread 0.001 (1.642)
r²SCAN+rVV10 direct gap: 1.682 eV, spread 0.002 (1.675)
gap in the hybrid: 2.812 eV, spread 0.001 (2.807)
mean inverse hole mass: 0.17 per electron mass, spread 0.00 (0.18)
mean inverse electron mass: 0.19 per electron mass, spread 0.00 (0.19)

Polymorph F2 at 200 K: F2-1 98%, F2-2 1.6%. That is 1.0 effective orderings, and DFT moved 21% of the weight.
volume: 13.49 Å³/atom, spread 0.00 (13.49)
r²SCAN+rVV10 gap: 1.647 eV, spread 0.010 (1.629)
r²SCAN+rVV10 direct gap: 1.681 eV, spread 0.011 (1.662)
gap in the hybrid: 2.811 eV, spread 0.009 (2.796)
mean inverse hole mass: 0.17 per electron mass, spread 0.01 (0.19)
mean inverse electron mass: 0.19 per electron mass, spread 0.00 (0.20)

Polymorph F2 at 300 K: F2-1 94%, F2-2 5.9%. That is 1.1 effective orderings, and DFT moved 25% of the weight.
volume: 13.49 Å³/atom, spread 0.00 (13.49)
r²SCAN+rVV10 gap: 1.643 eV, spread 0.020 (1.623)
r²SCAN+rVV10 direct gap: 1.677 eV, spread 0.022 (1.654)
gap in the hybrid: 2.808 eV, spread 0.016 (2.791)
mean inverse hole mass: 0.17 per electron mass, spread 0.02 (0.20)
mean inverse electron mass: 0.19 per electron mass, spread 0.00 (0.20)

Polymorph F2 at 450 K: F2-1 86%, F2-2 14%. That is 1.3 effective orderings, and DFT moved 23% of the weight.
volume: 13.49 Å³/atom, spread 0.01 (13.49)
r²SCAN+rVV10 gap: 1.637 eV, spread 0.029 (1.618)
r²SCAN+rVV10 direct gap: 1.670 eV, spread 0.032 (1.649)
gap in the hybrid: 2.803 eV, spread 0.024 (2.787)
mean inverse hole mass: 0.18 per electron mass, spread 0.03 (0.20)
mean inverse electron mass: 0.20 per electron mass, spread 0.01 (0.20)

Polymorph F2 at 600 K: F2-1 77%, F2-2 19%, F2-7 3.6%. That is 1.6 effective orderings, and DFT moved 20% of the weight.
volume: 13.49 Å³/atom, spread 0.02 (13.49)
r²SCAN+rVV10 gap: 1.634 eV, spread 0.035 (1.617)
r²SCAN+rVV10 direct gap: 1.665 eV, spread 0.037 (1.647)
gap in the hybrid: 2.801 eV, spread 0.030 (2.787)
mean inverse hole mass: 0.18 per electron mass, spread 0.04 (0.20)
mean inverse electron mass: 0.20 per electron mass, spread 0.01 (0.20)

Polymorph F2 at 750 K: F2-1 68%, F2-2 23%, F2-7 8.9%. That is 1.9 effective orderings, and DFT moved 16% of the weight.
volume: 13.50 Å³/atom, spread 0.02 (13.50)
r²SCAN+rVV10 gap: 1.634 eV, spread 0.040 (1.619)
r²SCAN+rVV10 direct gap: 1.663 eV, spread 0.040 (1.648)
gap in the hybrid: 2.801 eV, spread 0.036 (2.789)
mean inverse hole mass: 0.18 per electron mass, spread 0.04 (0.20)
mean inverse electron mass: 0.20 per electron mass, spread 0.01 (0.20)

Polymorph F2 at 900 K: F2-1 60%, F2-2 24%, F2-7 16%. That is 2.3 effective orderings, and DFT moved 14% of the weight.
volume: 13.50 Å³/atom, spread 0.03 (13.50)
r²SCAN+rVV10 gap: 1.636 eV, spread 0.043 (1.623)
r²SCAN+rVV10 direct gap: 1.663 eV, spread 0.041 (1.650)
gap in the hybrid: 2.805 eV, spread 0.040 (2.794)
mean inverse hole mass: 0.18 per electron mass, spread 0.05 (0.20)
mean inverse electron mass: 0.20 per electron mass, spread 0.02 (0.20)

Polymorph F2 at 1050 K: F2-1 51%, F2-7 25%, F2-2 23%. That is 2.6 effective orderings, and DFT moved 12% of the weight.
volume: 13.51 Å³/atom, spread 0.03 (13.51)
r²SCAN+rVV10 gap: 1.641 eV, spread 0.046 (1.630)
r²SCAN+rVV10 direct gap: 1.666 eV, spread 0.042 (1.654)
gap in the hybrid: 2.811 eV, spread 0.044 (2.800)
mean inverse hole mass: 0.18 per electron mass, spread 0.05 (0.19)
mean inverse electron mass: 0.21 per electron mass, spread 0.02 (0.21)

Polymorph F2 at 1200 K: F2-1 43%, F2-7 35%, F2-2 22%. That is 2.8 effective orderings, and DFT moved 10% of the weight.
volume: 13.52 Å³/atom, spread 0.04 (13.52)
r²SCAN+rVV10 gap: 1.648 eV, spread 0.048 (1.637)
r²SCAN+rVV10 direct gap: 1.669 eV, spread 0.042 (1.659)
gap in the hybrid: 2.818 eV, spread 0.047 (2.808)
mean inverse hole mass: 0.17 per electron mass, spread 0.05 (0.18)
mean inverse electron mass: 0.21 per electron mass, spread 0.02 (0.21)

Polymorph F2 at 1500 K: F2-7 56%, F2-1 28%, F2-2 16%. That is 2.4 effective orderings, and DFT moved 6.2% of the weight.
volume: 13.53 Å³/atom, spread 0.04 (13.53)
r²SCAN+rVV10 gap: 1.662 eV, spread 0.047 (1.655)
r²SCAN+rVV10 direct gap: 1.678 eV, spread 0.039 (1.671)
gap in the hybrid: 2.833 eV, spread 0.047 (2.827)
mean inverse hole mass: 0.15 per electron mass, spread 0.05 (0.16)
mean inverse electron mass: 0.22 per electron mass, spread 0.02 (0.22)

Polymorph F2 at 1800 K: F2-7 73%, F2-1 17%, F2-2 10%. That is 1.8 effective orderings, and DFT moved 3.6% of the weight.
volume: 13.55 Å³/atom, spread 0.03 (13.55)
r²SCAN+rVV10 gap: 1.675 eV, spread 0.042 (1.671)
r²SCAN+rVV10 direct gap: 1.686 eV, spread 0.033 (1.682)
gap in the hybrid: 2.847 eV, spread 0.042 (2.843)
mean inverse hole mass: 0.14 per electron mass, spread 0.05 (0.14)
mean inverse electron mass: 0.22 per electron mass, spread 0.02 (0.22)

Polymorph F3 at 100 K: F3-2 100%. That is 1.0 effective orderings, and DFT moved under 0.05% of the weight.
volume: 13.30 Å³/atom, spread 0.00 (13.30)
r²SCAN+rVV10 gap: 1.831 eV, spread 0.000 (1.831)
r²SCAN+rVV10 direct gap: 1.848 eV, spread 0.000 (1.848)
gap in the hybrid: 2.984 eV, spread 0.000 (2.984)
mean inverse hole mass: 0.27 per electron mass, spread 0.00 (0.27)
mean inverse electron mass: 0.13 per electron mass

Polymorph F3 at 200 K: F3-2 100%. That is 1.0 effective orderings, and DFT moved 0.7% of the weight.
volume: 13.30 Å³/atom, spread 0.00 (13.30)
r²SCAN+rVV10 gap: 1.831 eV, spread 0.007 (1.829)
r²SCAN+rVV10 direct gap: 1.848 eV, spread 0.008 (1.846)
gap in the hybrid: 2.984 eV, spread 0.007 (2.982)
mean inverse hole mass: 0.27 per electron mass, spread 0.00 (0.27)
mean inverse electron mass: 0.13 per electron mass, spread 0.00 (0.13)

Polymorph F3 at 300 K: F3-2 99%. That is 1.0 effective orderings, and DFT moved 3.1% of the weight.
volume: 13.30 Å³/atom, spread 0.02 (13.30)
r²SCAN+rVV10 gap: 1.829 eV, spread 0.025 (1.820)
r²SCAN+rVV10 direct gap: 1.846 eV, spread 0.027 (1.837)
gap in the hybrid: 2.982 eV, spread 0.024 (2.974)
mean inverse hole mass: 0.27 per electron mass, spread 0.01 (0.26)
mean inverse electron mass: 0.13 per electron mass, spread 0.00 (0.13)

Polymorph F3 at 450 K: F3-2 93%, F3-9 4.2%, F3-51 3.2%. That is 1.2 effective orderings, and DFT moved 7.2% of the weight.
volume: 13.31 Å³/atom, spread 0.05 (13.32)
r²SCAN+rVV10 gap: 1.816 eV, spread 0.058 (1.797)
r²SCAN+rVV10 direct gap: 1.833 eV, spread 0.061 (1.812)
gap in the hybrid: 2.969 eV, spread 0.055 (2.952)
mean inverse hole mass: 0.26 per electron mass, spread 0.03 (0.25)
mean inverse electron mass: 0.13 per electron mass, spread 0.01 (0.13)

Polymorph F3 at 600 K: F3-2 78%, F3-51 13%, F3-9 8.5%. That is 1.6 effective orderings, and DFT moved 9.4% of the weight.
volume: 13.34 Å³/atom, spread 0.08 (13.35)
r²SCAN+rVV10 gap: 1.794 eV, spread 0.082 (1.771)
r²SCAN+rVV10 direct gap: 1.809 eV, spread 0.086 (1.785)
gap in the hybrid: 2.946 eV, spread 0.079 (2.926)
mean inverse hole mass: 0.25 per electron mass, spread 0.04 (0.24)
mean inverse electron mass: 0.13 per electron mass, spread 0.01 (0.14)

Polymorph F3 at 750 K: F3-2 60%, F3-51 28%, F3-9 11%. That is 2.2 effective orderings, and DFT moved 10% of the weight.
volume: 13.38 Å³/atom, spread 0.10 (13.38)
r²SCAN+rVV10 gap: 1.769 eV, spread 0.093 (1.747)
r²SCAN+rVV10 direct gap: 1.783 eV, spread 0.098 (1.759)
gap in the hybrid: 2.919 eV, spread 0.090 (2.900)
mean inverse hole mass: 0.23 per electron mass, spread 0.05 (0.22)
mean inverse electron mass: 0.14 per electron mass, spread 0.01 (0.14)

Polymorph F3 at 900 K: F3-2 45%, F3-51 40%, F3-9 12%, F3-123 3.0%. That is 2.7 effective orderings, and DFT moved 11% of the weight.
volume: 13.40 Å³/atom, spread 0.10 (13.40)
r²SCAN+rVV10 gap: 1.748 eV, spread 0.098 (1.725)
r²SCAN+rVV10 direct gap: 1.761 eV, spread 0.102 (1.737)
gap in the hybrid: 2.896 eV, spread 0.093 (2.877)
mean inverse hole mass: 0.21 per electron mass, spread 0.05 (0.21)
mean inverse electron mass: 0.14 per electron mass, spread 0.01 (0.14)

Polymorph F3 at 1050 K: F3-51 49%, F3-2 33%, F3-9 12%, F3-123 6.3%. That is 2.7 effective orderings, and DFT moved 11% of the weight.
volume: 13.42 Å³/atom, spread 0.10 (13.41)
r²SCAN+rVV10 gap: 1.730 eV, spread 0.101 (1.706)
r²SCAN+rVV10 direct gap: 1.742 eV, spread 0.105 (1.717)
gap in the hybrid: 2.877 eV, spread 0.095 (2.857)
mean inverse hole mass: 0.20 per electron mass, spread 0.05 (0.19)
mean inverse electron mass: 0.13 per electron mass, spread 0.02 (0.13)

Polymorph F3 at 1200 K: F3-51 53%, F3-2 25%, F3-9 11%, F3-123 11%. That is 2.7 effective orderings, and DFT moved 11% of the weight.
volume: 13.43 Å³/atom, spread 0.10 (13.41)
r²SCAN+rVV10 gap: 1.713 eV, spread 0.105 (1.688)
r²SCAN+rVV10 direct gap: 1.725 eV, spread 0.108 (1.699)
gap in the hybrid: 2.860 eV, spread 0.097 (2.839)
mean inverse hole mass: 0.19 per electron mass, spread 0.06 (0.18)
mean inverse electron mass: 0.13 per electron mass, spread 0.02 (0.13)

Polymorph F3 at 1500 K: F3-51 54%, F3-123 22%, F3-2 15%, F3-9 8.9%. That is 2.7 effective orderings, and DFT moved 12% of the weight.
volume: 13.42 Å³/atom, spread 0.11 (13.40)
r²SCAN+rVV10 gap: 1.681 eV, spread 0.113 (1.655)
r²SCAN+rVV10 direct gap: 1.693 eV, spread 0.115 (1.666)
gap in the hybrid: 2.830 eV, spread 0.102 (2.807)
mean inverse hole mass: 0.17 per electron mass, spread 0.06 (0.15)
mean inverse electron mass: 0.13 per electron mass, spread 0.03 (0.12)

Polymorph F3 at 1800 K: F3-51 49%, F3-123 35%, F3-2 9.4%, F3-9 6.8%. That is 2.7 effective orderings, and DFT moved 11% of the weight.
volume: 13.40 Å³/atom, spread 0.11 (13.38)
r²SCAN+rVV10 gap: 1.651 eV, spread 0.118 (1.625)
r²SCAN+rVV10 direct gap: 1.663 eV, spread 0.120 (1.637)
gap in the hybrid: 2.802 eV, spread 0.105 (2.780)
mean inverse hole mass: 0.15 per electron mass, spread 0.07 (0.13)
mean inverse electron mass: 0.12 per electron mass, spread 0.03 (0.11)

Polymorph S44, which is taken as one ordered structure:
volume: 13.50 Å³/atom
r²SCAN+rVV10 gap: 1.700 eV
r²SCAN+rVV10 direct gap: 1.715 eV
gap in the hybrid: 2.844 eV
mean inverse hole mass: 0.19 per electron mass
mean inverse electron mass: 0.14 per electron mass

Polymorph S123, which is taken as one ordered structure:
volume: 13.32 Å³/atom
r²SCAN+rVV10 gap: 1.267 eV
r²SCAN+rVV10 direct gap: 1.274 eV
gap in the hybrid: 2.454 eV
mean inverse hole mass: 0.23 per electron mass
mean inverse electron mass: 0.16 per electron mass

Polymorph S125, which is taken as one ordered structure:
volume: 13.55 Å³/atom
r²SCAN+rVV10 gap: 1.404 eV
r²SCAN+rVV10 direct gap: 1.466 eV
gap in the hybrid: 2.482 eV
mean inverse hole mass: 0.19 per electron mass
mean inverse electron mass: 0.24 per electron mass

Polymorph S112, which is taken as one ordered structure:
volume: 13.32 Å³/atom
r²SCAN+rVV10 gap: 1.293 eV
r²SCAN+rVV10 direct gap: 1.297 eV
gap in the hybrid: 2.457 eV
mean inverse hole mass: 0.16 per electron mass
mean inverse electron mass: 0.14 per electron mass

Polymorph S185, which is taken as one ordered structure:
volume: 13.17 Å³/atom
r²SCAN+rVV10 gap: 1.460 eV
r²SCAN+rVV10 direct gap: 1.460 eV
gap in the hybrid: 2.647 eV
mean inverse hole mass: 0.09 per electron mass
mean inverse electron mass: 0.10 per electron mass

Polymorph S103, which is taken as one ordered structure:
volume: 13.79 Å³/atom
r²SCAN+rVV10 gap: 1.174 eV
r²SCAN+rVV10 direct gap: 1.192 eV
gap in the hybrid: 2.354 eV
mean inverse hole mass: 0.13 per electron mass
mean inverse electron mass: 0.07 per electron mass

Polymorph S687, which is taken as one ordered structure:
volume: 15.33 Å³/atom
r²SCAN+rVV10 gap: 1.836 eV
r²SCAN+rVV10 direct gap: 1.836 eV
gap in the hybrid: 3.038 eV
mean inverse hole mass: 0.28 per electron mass
mean inverse electron mass: 0.09 per electron mass

Polymorph S876 at 100 K, from its state S808 alone, its lowest in free energy:
volume: 14.84 Å³/atom
r²SCAN+rVV10 gap: 1.787 eV
r²SCAN+rVV10 direct gap: 1.787 eV
gap in the hybrid: 3.053 eV
mean inverse hole mass: 0.06 per electron mass
mean inverse electron mass: 0.09 per electron mass

Polymorph S876 at 200 K, from its state S808 alone, its lowest in free energy:
volume: 14.84 Å³/atom
r²SCAN+rVV10 gap: 1.787 eV
r²SCAN+rVV10 direct gap: 1.787 eV
gap in the hybrid: 3.053 eV
mean inverse hole mass: 0.06 per electron mass
mean inverse electron mass: 0.09 per electron mass

Polymorph S876 at 300 K, from its state S808 alone, its lowest in free energy:
volume: 14.84 Å³/atom
r²SCAN+rVV10 gap: 1.787 eV
r²SCAN+rVV10 direct gap: 1.787 eV
gap in the hybrid: 3.053 eV
mean inverse hole mass: 0.06 per electron mass
mean inverse electron mass: 0.09 per electron mass

Polymorph S876 at 450 K, from its state S876 alone, its lowest in free energy:
volume: 15.17 Å³/atom
r²SCAN+rVV10 gap: 1.908 eV
r²SCAN+rVV10 direct gap: 1.915 eV
gap in the hybrid: 3.200 eV
mean inverse hole mass: 0.07 per electron mass
mean inverse electron mass: 0.15 per electron mass

Polymorph S876 at 600 K, from its state S876 alone, its lowest in free energy:
volume: 15.17 Å³/atom
r²SCAN+rVV10 gap: 1.908 eV
r²SCAN+rVV10 direct gap: 1.915 eV
gap in the hybrid: 3.200 eV
mean inverse hole mass: 0.07 per electron mass
mean inverse electron mass: 0.15 per electron mass

Polymorph S876 at 750 K, from its state S876 alone, its lowest in free energy:
volume: 15.17 Å³/atom
r²SCAN+rVV10 gap: 1.908 eV
r²SCAN+rVV10 direct gap: 1.915 eV
gap in the hybrid: 3.200 eV
mean inverse hole mass: 0.07 per electron mass
mean inverse electron mass: 0.15 per electron mass

Polymorph S876 at 900 K, from its state S876 alone, its lowest in free energy:
volume: 15.17 Å³/atom
r²SCAN+rVV10 gap: 1.908 eV
r²SCAN+rVV10 direct gap: 1.915 eV
gap in the hybrid: 3.200 eV
mean inverse hole mass: 0.07 per electron mass
mean inverse electron mass: 0.15 per electron mass

Polymorph S876 at 1050 K, from its state S876 alone, its lowest in free energy:
volume: 15.17 Å³/atom
r²SCAN+rVV10 gap: 1.908 eV
r²SCAN+rVV10 direct gap: 1.915 eV
gap in the hybrid: 3.200 eV
mean inverse hole mass: 0.07 per electron mass
mean inverse electron mass: 0.15 per electron mass

Polymorph S876 at 1200 K, from its state S876 alone, its lowest in free energy:
volume: 15.17 Å³/atom
r²SCAN+rVV10 gap: 1.908 eV
r²SCAN+rVV10 direct gap: 1.915 eV
gap in the hybrid: 3.200 eV
mean inverse hole mass: 0.07 per electron mass
mean inverse electron mass: 0.15 per electron mass

Polymorph S876 at 1500 K, from its state S876 alone, its lowest in free energy:
volume: 15.17 Å³/atom
r²SCAN+rVV10 gap: 1.908 eV
r²SCAN+rVV10 direct gap: 1.915 eV
gap in the hybrid: 3.200 eV
mean inverse hole mass: 0.07 per electron mass
mean inverse electron mass: 0.15 per electron mass

Polymorph S876 at 1800 K, from its state S876 alone, its lowest in free energy:
volume: 15.17 Å³/atom
r²SCAN+rVV10 gap: 1.908 eV
r²SCAN+rVV10 direct gap: 1.915 eV
gap in the hybrid: 3.200 eV
mean inverse hole mass: 0.07 per electron mass
mean inverse electron mass: 0.15 per electron mass

Polymorph S1018, which is taken as one ordered structure, from its state S1029:
volume: 15.01 Å³/atom
r²SCAN+rVV10 gap: 1.693 eV
r²SCAN+rVV10 direct gap: 1.706 eV
gap in the hybrid: 2.940 eV
mean inverse hole mass: 0.26 per electron mass
mean inverse electron mass: 0.12 per electron mass

Polymorph S1496, which is taken as one ordered structure:
volume: 15.06 Å³/atom
r²SCAN+rVV10 gap: 1.613 eV
r²SCAN+rVV10 direct gap: 1.654 eV
gap in the hybrid: 2.804 eV
mean inverse hole mass: 0.07 per electron mass
mean inverse electron mass: 0.08 per electron mass

Polymorph F4-1, which is taken as one ordered structure:
volume: 14.81 Å³/atom
r²SCAN+rVV10 gap: 1.258 eV
r²SCAN+rVV10 direct gap: 1.259 eV
gap in the hybrid: 2.350 eV
mean inverse hole mass: 0.48 per electron mass
mean inverse electron mass: 0.00 per electron mass

The average r²SCAN+rVV10 gap of polymorph F1 at 300 K, as each ordering's share times its value:
F1-3: 0.6808 × 1.643 = 1.1188
F1-1: 0.3192 × 1.602 = 0.5115
The sum is 1.6302 over shares of 1.0000, which gives 1.630 eV.

The average r²SCAN+rVV10 gap of polymorph F1 at 900 K, as each ordering's share times its value:
F1-3: 0.5318 × 1.643 = 0.8739
F1-1: 0.4131 × 1.602 = 0.6620
F1-11: 0.0551 × 1.610 = 0.0887
The sum is 1.6246 over shares of 1.0000, which gives 1.625 eV.

The average r²SCAN+rVV10 gap of polymorph F2 at 300 K, as each ordering's share times its value:
F2-1: 0.9402 × 1.648 = 1.5495
F2-2: 0.0593 × 1.565 = 0.0929
The sum is 1.6424 over shares of 0.9995, which gives 1.643 eV.

The average r²SCAN+rVV10 gap of polymorph F2 at 900 K, as each ordering's share times its value:
F2-1: 0.5990 × 1.648 = 0.9872
F2-2: 0.2385 × 1.565 = 0.3733
F2-7: 0.1625 × 1.697 = 0.2758
The sum is 1.6363 over shares of 1.0000, which gives 1.636 eV.

The average r²SCAN+rVV10 gap of polymorph F3 at 300 K, as each ordering's share times its value:
F3-2: 0.9901 × 1.831 = 1.8129
F3-9: 0.0082 × 1.554 = 0.0128
F3-51: 0.0016 × 1.732 = 0.0028
The sum is 1.8285 over shares of 1.0000, which gives 1.829 eV.

The average r²SCAN+rVV10 gap of polymorph F3 at 900 K, as each ordering's share times its value:
F3-2: 0.4463 × 1.831 = 0.8172
F3-51: 0.4014 × 1.732 = 0.6953
F3-9: 0.1226 × 1.554 = 0.1905
F3-123: 0.0297 × 1.509 = 0.0448
The sum is 1.7477 over shares of 1.0000, which gives 1.748 eV.

The mean density of states of polymorph F1 at 300 K, per eV and atom, every 0.2 eV from -8 eV, with each ordering's valence top or Fermi level at 0:
0.00 0.00 0.00 0.00 0.00 0.00 0.14 0.37 0.34 0.36 0.45 0.62 0.71 0.75 0.70 0.68 0.76 0.86 0.94 0.95 0.96 0.87 0.84 0.82 0.74 0.82 0.92 1.07 1.01 0.90 0.94 1.01 0.98 1.01 0.87 0.65 0.61 0.67 0.42 0.13 0.12 0.01 0.00 0.00 0.00 0.00 0.00 0.00 0.12 0.48 0.68 0.71 0.76 0.85 0.89 0.82 0.35 0.26 0.21 0.22 0.27 0.33 0.44 0.53 0.55 0.64 0.63 0.54 0.48 0.35 0.25

The mean density of states of polymorph F1 at 900 K, per eV and atom, every 0.2 eV from -8 eV, with each ordering's valence top or Fermi level at 0:
0.00 0.00 0.00 0.00 0.00 0.00 0.14 0.38 0.33 0.35 0.45 0.62 0.71 0.74 0.71 0.68 0.76 0.86 0.94 0.94 0.96 0.88 0.85 0.82 0.74 0.81 0.92 1.06 1.01 0.91 0.94 1.02 0.99 1.01 0.87 0.65 0.61 0.67 0.43 0.15 0.12 0.01 0.00 0.00 0.00 0.00 0.00 0.00 0.12 0.45 0.67 0.72 0.75 0.86 0.88 0.83 0.37 0.25 0.21 0.21 0.26 0.33 0.43 0.53 0.55 0.64 0.63 0.53 0.48 0.36 0.26

The mean density of states of polymorph F2 at 300 K, per eV and atom, every 0.2 eV from -8 eV, with each ordering's valence top or Fermi level at 0:
0.00 0.00 0.00 0.00 0.00 0.01 0.15 0.34 0.35 0.36 0.46 0.67 0.71 0.73 0.72 0.64 0.73 0.86 0.96 0.93 0.96 0.90 0.85 0.82 0.78 0.84 0.92 1.05 1.02 0.91 0.97 0.99 0.94 1.04 0.90 0.59 0.60 0.72 0.37 0.08 0.12 0.01 0.00 0.00 0.00 0.00 0.00 0.00 0.13 0.49 0.68 0.73 0.76 0.83 0.89 0.75 0.43 0.28 0.22 0.28 0.22 0.31 0.40 0.54 0.55 0.61 0.63 0.55 0.50 0.36 0.22

The mean density of states of polymorph F2 at 900 K, per eV and atom, every 0.2 eV from -8 eV, with each ordering's valence top or Fermi level at 0:
0.00 0.00 0.00 0.00 0.00 0.01 0.15 0.36 0.33 0.35 0.46 0.66 0.71 0.72 0.71 0.67 0.74 0.86 0.96 0.92 0.95 0.91 0.85 0.82 0.78 0.83 0.92 1.04 1.03 0.92 0.98 1.00 0.96 1.01 0.87 0.60 0.61 0.69 0.37 0.10 0.12 0.01 0.00 0.00 0.00 0.00 0.00 0.00 0.12 0.45 0.70 0.74 0.75 0.85 0.89 0.76 0.42 0.27 0.22 0.27 0.23 0.32 0.40 0.54 0.55 0.61 0.63 0.54 0.50 0.36 0.23

The mean density of states of polymorph F3 at 300 K, per eV and atom, every 0.2 eV from -8 eV, with each ordering's valence top or Fermi level at 0:
0.00 0.00 0.00 0.00 0.00 0.00 0.00 0.10 0.50 0.30 0.31 0.51 0.66 0.72 0.75 0.72 0.77 0.76 0.77 0.83 0.87 0.95 0.94 0.83 0.78 0.78 0.77 0.91 1.00 0.95 0.86 1.01 1.14 1.19 1.03 0.84 0.68 0.58 0.54 0.46 0.17 0.01 0.00 0.00 0.00 0.00 0.00 0.00 0.01 0.16 0.53 0.72 0.72 0.75 0.98 0.89 0.66 0.34 0.22 0.22 0.23 0.23 0.35 0.43 0.54 0.56 0.61 0.56 0.49 0.51 0.34 0.26 0.21 0.20

The mean density of states of polymorph F3 at 900 K, per eV and atom, every 0.2 eV from -8 eV, with each ordering's valence top or Fermi level at 0:
0.00 0.00 0.00 0.00 0.00 0.00 0.06 0.28 0.40 0.31 0.41 0.58 0.69 0.72 0.74 0.76 0.81 0.80 0.80 0.83 0.88 0.94 0.89 0.80 0.81 0.80 0.83 0.93 1.02 0.96 0.96 1.11 1.12 1.05 0.90 0.70 0.63 0.56 0.44 0.32 0.15 0.01 0.00 0.00 0.00 0.00 0.00 0.00 0.05 0.32 0.66 0.74 0.76 0.83 0.95 0.76 0.50 0.30 0.20 0.24 0.24 0.28 0.41 0.48 0.53 0.58 0.58 0.54 0.49 0.45 0.30 0.23 0.19 0.18

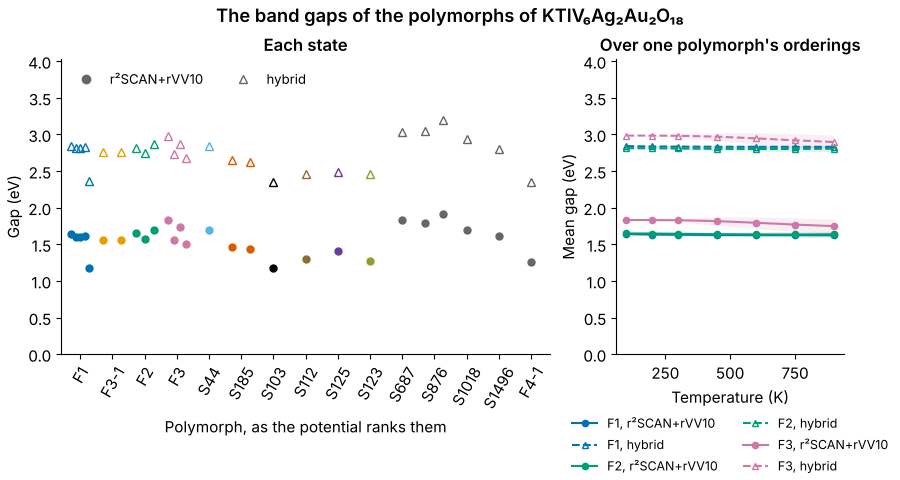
Left, the gaps of each polymorph's states that have DFT, with the hybrid's as triangles; in r²SCAN+rVV10 F1 has 1.18 to 1.64 eV, counting the cell that began quasirandom. Right, each polymorph with shared sites averaged over its own static orderings alone, with their spread shaded. In r²SCAN+rVV10 F1 has 1.63 eV at 300 K and 1.62 at 900 K; F2 has 1.64 eV at 300 K and 1.64 at 900 K; F3 has 1.83 eV at 300 K and 1.75 at 900 K.

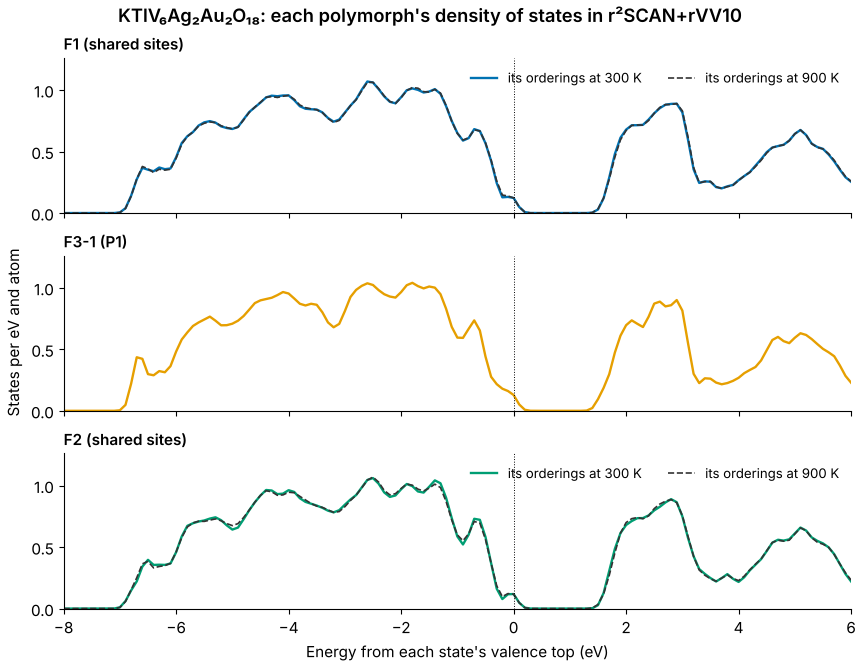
The density of states of F1, F3-1 and F2, the lowest 3 polymorphs in the potential at 300 K that have DFT. F1 and F2 are each averaged over its own static orderings, as weighted at 300 and 900 K. Each state's valence top is put at 0, and each is smeared by 0.1 eV.

A check of the free energies shifted by VASP (r2SCAN+rVV10), at 300 K, printed by the script:
 polymorph     used  corrected (meV/atom above the products)
        F1    +28.9      +28.9
      F3-1    +30.1      +30.1
        F2    +30.6      +30.6
      F4-1    +77.4      +75.0
Some states were relaxed again in the potential before DFT. The other outputs measure DFT's shift from that energy but add it to the search's. The corrected column takes the search's energy for both. The verdict on splitting is the same.
Where the potential's energy fell in that second relaxation, an atom had moved by 0.5 Å or more, into another structure. The
  corrected values then pair that structure's energy in DFT with the earlier one's vibrations, so neither column is clearly the
  better, and their difference is best read as an error bar.
